# The electronic structure of Tb2H5Cl, state by state

The nominal charges in Tb2H5Cl are Tb +3, H -1 and Cl -1. A search with a learned interatomic potential found its low states, of which a few were chosen to stand for the rest. The states were relaxed in DFT (VASP 6.6.1, r²SCAN+rVV10, PAW, a cutoff of 600 eV, no spin-orbit coupling and no U), keeping their symmetry. They were picked by the potential's energies, as the lowest states of the close polymorphs and of some unlike ones, so some low states are left out. The relaxations used a coarser k-mesh than the final energies and bands. The 4f electrons of Tb were held in the core. A structure is given by its space group, its conventional cell in Å and degrees, and one atom of each site, with its Wyckoff position and fractional coordinates. Wave vectors and meshes refer to the primitive cell that was calculated, which isn't always the one printed. An atom's neighbours are those within 1.2 times the distance of its nearest, with each distance scaled by the two atoms' covalent radii, and any within the sum of those radii.

S1, an ordered state, has 48 atoms in the cell that was calculated.
Its relaxation, from the learned potential's structure, with the volume in Å³/atom, the pressure in GPa, the largest force in eV/Å and the energy in meV/atom above the last step's:
11.914 +0.61 0.143 +0.99
12.124 -0.22 0.135 +0.93
12.089 -0.22 0.084 +0.30
12.015 -0.01 0.060 +0.11
12.017 -0.04 0.053 +0.06
12.037 -0.10 0.026 0.00
Relaxed:
P1; a 6.385, b 6.385, c 16.503, α 93.7, β 93.7, γ 120.0
Tb 0.698 0.198 0.601
Tb 0.563 0.066 0.200
Tb 0.767 0.602 0.800
Tb 0.629 0.462 0.399
Tb 0.369 0.533 0.601
Tb 0.233 0.397 0.200
Tb 0.435 0.933 0.800
Tb 0.299 0.802 0.399
Tb 0.034 0.869 0.601
Tb 0.901 0.735 0.200
Tb 0.099 0.265 0.800
Tb 0.970 0.133 0.399
H 0.034 0.534 0.602
H 0.694 0.541 0.537
H 0.570 0.406 0.261
H 0.291 0.124 0.374
H 0.631 0.115 0.335
H 0.623 0.157 0.463
H 0.751 0.236 0.738
H 0.234 0.067 0.204
H 0.708 0.532 0.665
H 0.094 0.594 0.783
H 0.707 0.873 0.620
H 0.359 0.830 0.537
H 0.256 0.770 0.261
H 0.972 0.472 0.417
H 0.274 0.461 0.335
H 0.318 0.453 0.463
H 0.422 0.594 0.738
H 0.907 0.407 0.222
H 0.380 0.902 0.665
H 0.765 0.931 0.793
H 0.360 0.193 0.579
H 0.983 0.165 0.537
H 0.934 0.084 0.261
H 0.638 0.805 0.416
H 0.928 0.758 0.335
H 0.022 0.852 0.463
H 0.065 0.908 0.738
H 0.573 0.739 0.220
H 0.078 0.230 0.665
H 0.426 0.259 0.778
Cl 0.536 0.369 0.091
Cl 0.802 0.307 0.909
Cl 0.196 0.689 0.091
Cl 0.466 0.631 0.909
Cl 0.856 0.030 0.091
Cl 0.142 0.971 0.909
Tb has 10 or 11 H/Cl at 2.11–2.79 Å (uncounted ones from 2.58).
By those neighbours, the Tb polyhedra share corners, edges and faces with one another and form sheets. All the bonds between cations and anions together form sheets.

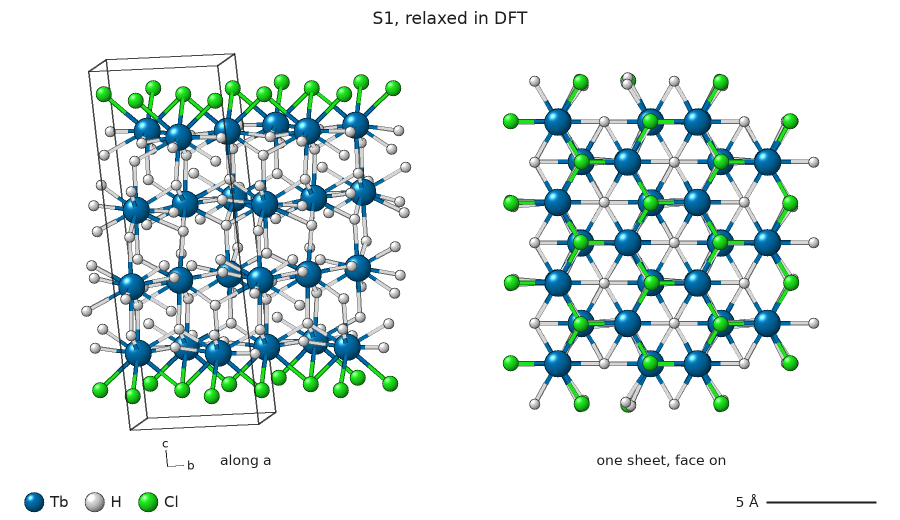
S1, relaxed in DFT, seen along a (left) and as one sheet, face on (right), with its conventional cell outlined.

S11, an ordered state, has 64 atoms in the cell that was calculated.
Its relaxation, from the learned potential's structure, with the volume in Å³/atom, the pressure in GPa, the largest force in eV/Å and the energy in meV/atom above the last step's:
11.904 +0.80 0.155 +0.50
12.081 +0.01 0.217 +0.18
12.083 -0.17 0.119 +0.06
12.022 0.00 0.080 -0.06
12.041 -0.10 0.060 +0.02
12.022 -0.03 0.084 +0.03
11.846 +0.68 0.091 +0.41
12.025 -0.01 0.107 -0.09
12.033 +0.04 0.155 +0.18
12.022 +0.01 0.034 0.00
Relaxed:
P1; a 3.690, b 3.690, c 65.292, α 88.4, β 90.0, γ 60.0
Tb 0.976 0.914 0.074
Tb 0.675 0.519 0.174
Tb 0.025 0.819 0.224
Tb 0.626 0.614 0.024
Tb 0.059 0.752 0.324
Tb 0.095 0.681 0.424
Tb 0.445 0.981 0.474
Tb 0.708 0.453 0.274
Tb 0.479 0.914 0.575
Tb 0.513 0.845 0.675
Tb 0.863 0.145 0.725
Tb 0.129 0.614 0.525
Tb 0.894 0.080 0.823
Tb 0.593 0.680 0.923
Tb 0.942 0.980 0.973
Tb 0.546 0.778 0.775
H 0.637 0.591 0.058
H 0.686 0.497 0.208
H 0.308 0.250 0.070
H 0.343 0.183 0.178
H 0.697 0.476 0.240
H 0.964 0.937 0.040
H 0.358 0.152 0.225
H 0.954 0.958 0.008
H 0.292 0.281 0.023
H 0.013 0.842 0.189
H 0.720 0.429 0.309
H 0.106 0.658 0.458
H 0.390 0.089 0.320
H 0.763 0.345 0.428
H 0.117 0.637 0.490
H 0.047 0.775 0.290
H 0.779 0.314 0.475
H 0.036 0.796 0.259
H 0.375 0.120 0.274
H 0.433 0.004 0.439
H 0.140 0.591 0.559
H 0.524 0.822 0.709
H 0.811 0.250 0.570
H 0.181 0.509 0.679
H 0.535 0.801 0.741
H 0.467 0.937 0.541
H 0.196 0.478 0.725
H 0.457 0.958 0.509
H 0.795 0.281 0.524
H 0.851 0.168 0.690
H 0.223 0.422 0.808
H 0.604 0.658 0.957
H 0.558 0.751 0.815
H 0.261 0.344 0.927
H 0.614 0.637 0.989
H 0.884 0.101 0.790
H 0.276 0.313 0.974
H 0.874 0.122 0.759
H 0.211 0.448 0.770
H 0.931 0.003 0.939
Cl 0.651 0.563 0.101
Cl 0.999 0.870 0.147
Cl 0.734 0.401 0.351
Cl 0.419 0.033 0.397
Cl 0.155 0.562 0.602
Cl 0.837 0.196 0.647
Cl 0.237 0.395 0.850
Cl 0.917 0.031 0.896
Tb has 10 or 11 H/Cl at 2.13–2.78 Å (uncounted ones from 2.64).
By those neighbours, the Tb polyhedra share corners, edges and faces with one another and form sheets. All the bonds between cations and anions together form sheets.

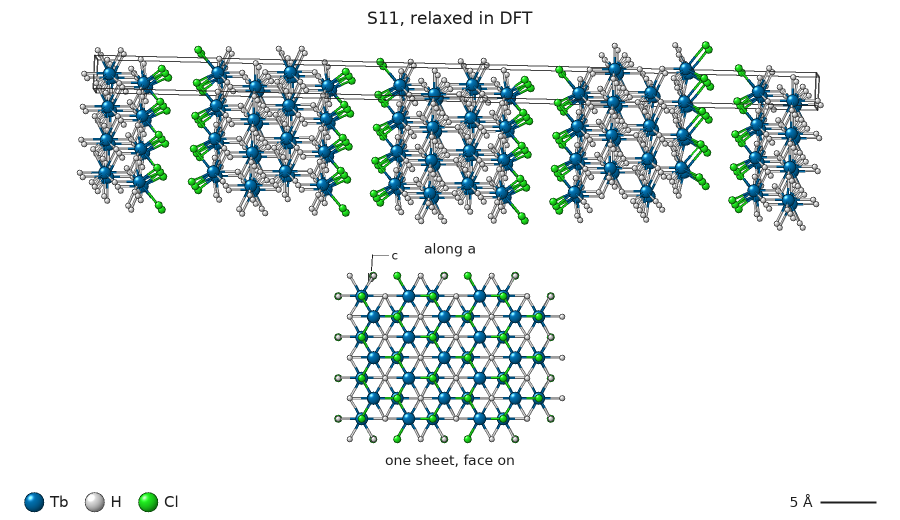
S11, relaxed in DFT, seen along a (above) and as one sheet, face on (below), with its conventional cell outlined.

Volume 12.02 Å³/atom. Energy +7.6 meV/atom above DFT's lowest, where the learned potential had +5.1 above its own lowest of these.
On the final k-mesh, 7×7×1, the largest force is 0.040 eV/Å.
The gap is 0.06 eV, and the smallest direct one 1.06 eV.
The valence top lies at k = (0.000, 0.000, 0.000) in the calculated cell's axes, and is 92% H s and 3% Tb p. Its inverse masses along x, y and z are 7.80, 7.80 and 0.00 per electron mass.
The conduction bottom lies at k = (0.286, 0.286, 0.000) in the calculated cell's axes, and is 92% Tb d and 3% H s. Its inverse masses along x, y and z are 2.17, 1.67 and 0.00 per electron mass.
The relaxation and the bands in r²SCAN+rVV10 took 11963 s on 16 CPU cores (AMD EPYC), not counting earlier runs of it.
The density of states per eV and atom, smeared by 0.1 eV, against the energy in eV from the valence top. An orbital's share counts only what lies in the atoms' spheres. Energies with no states are left out. Columns: total, H s, Cl p, Tb p, Tb d.
-8.0: 0.04 0.01 0.00 0.00 0.00
-7.8: 0.10 0.02 0.00 0.01 0.00
-7.6: 0.05 0.01 0.00 0.00 0.00
-7.4: 0.08 0.02 0.00 0.01 0.00
-7.2: 0.12 0.03 0.00 0.01 0.01
-7.0: 0.13 0.03 0.00 0.01 0.01
-6.8: 0.17 0.04 0.01 0.01 0.02
-6.6: 0.22 0.04 0.02 0.02 0.02
-6.4: 0.27 0.04 0.03 0.02 0.02
-6.2: 0.26 0.04 0.03 0.02 0.03
-6.0: 0.32 0.04 0.05 0.03 0.03
-5.8: 0.38 0.04 0.07 0.03 0.04
-5.6: 0.40 0.05 0.08 0.03 0.05
-5.4: 0.42 0.06 0.07 0.04 0.06
-5.2: 0.49 0.05 0.10 0.05 0.06
-5.0: 0.43 0.05 0.09 0.04 0.05
-4.8: 0.56 0.07 0.12 0.05 0.07
-4.6: 0.77 0.10 0.16 0.08 0.10
-4.4: 0.97 0.14 0.20 0.09 0.13
-4.2: 1.05 0.18 0.18 0.10 0.17
-4.0: 0.66 0.15 0.06 0.06 0.14
-3.8: 0.54 0.13 0.04 0.04 0.12
-3.6: 0.33 0.08 0.03 0.02 0.08
-3.4: 0.23 0.06 0.02 0.01 0.06
-3.2: 0.30 0.08 0.02 0.01 0.07
-3.0: 0.11 0.03 0.01 0.00 0.03
-2.8: 0.10 0.03 0.00 0.00 0.03
-2.6: 0.04 0.01 0.00 0.00 0.01
-2.4: 0.06 0.02 0.00 0.00 0.01
-2.2: 0.05 0.02 0.00 0.00 0.01
-2.0: 0.05 0.02 0.00 0.00 0.01
-1.8: 0.06 0.02 0.00 0.00 0.01
-1.6: 0.03 0.01 0.00 0.00 0.01
-1.4: 0.04 0.01 0.00 0.00 0.01
-1.2: 0.02 0.01 0.00 0.00 0.00
-0.8: 0.01 0.00 0.00 0.00 0.00
-0.6: 0.02 0.01 0.00 0.00 0.00
-0.4: 0.01 0.00 0.00 0.00 0.00
0.0: 0.04 0.00 0.00 0.00 0.02
0.2: 0.03 0.00 0.00 0.00 0.02
0.4: 0.01 0.00 0.00 0.00 0.00
0.6: 0.02 0.00 0.00 0.00 0.01
0.8: 0.06 0.00 0.00 0.00 0.03
1.0: 0.13 0.00 0.00 0.00 0.08
1.2: 0.09 0.00 0.00 0.00 0.06
1.4: 0.16 0.00 0.00 0.00 0.10
1.6: 0.19 0.00 0.00 0.00 0.12
1.8: 0.42 0.00 0.01 0.01 0.27
2.0: 0.32 0.00 0.00 0.01 0.21
2.2: 0.27 0.00 0.00 0.01 0.18
2.4: 0.21 0.00 0.00 0.01 0.13
2.6: 0.31 0.01 0.00 0.01 0.19
2.8: 0.27 0.00 0.00 0.01 0.17
3.0: 0.39 0.01 0.01 0.01 0.25
3.2: 0.47 0.01 0.01 0.01 0.29
3.4: 0.47 0.01 0.01 0.01 0.30
3.6: 0.66 0.01 0.01 0.03 0.39
3.8: 0.48 0.01 0.01 0.02 0.29
4.0: 0.47 0.01 0.01 0.01 0.30
4.2: 0.54 0.01 0.01 0.01 0.36

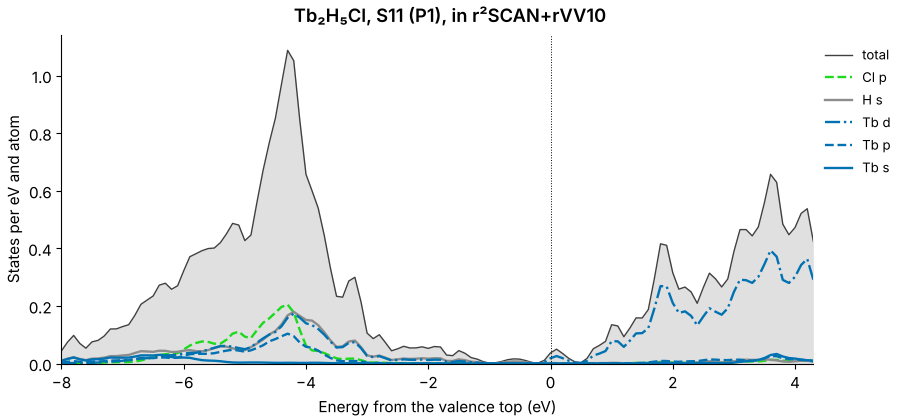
Density of states of S11, smeared by 0.1 eV. The gap on the k-mesh is 0.06 eV. The valence top has most weight on H s, and the conduction bottom on Tb d. No bands along a path were calculated for this cell of 64 atoms.

S12, an ordered state, has 64 atoms in the cell that was calculated.
Its relaxation, from the learned potential's structure, with the volume in Å³/atom, the pressure in GPa, the largest force in eV/Å and the energy in meV/atom above the last step's:
11.911 +0.77 0.142 +5.72
12.087 +0.19 0.186 +5.46
12.157 -0.52 0.092 +5.44
12.019 -0.08 0.082 +5.22
12.016 +0.03 0.093 +4.99
12.035 -0.01 0.189 +5.35
12.016 -0.10 0.043 +0.03
11.840 +0.64 0.039 +0.45
12.012 -0.03 0.011 0.00
Relaxed:
P1; a 3.686, b 3.686, c 65.354, α 90.0, β 91.6, γ 120.0
Tb 0.702 0.564 0.925
Tb 0.968 0.205 0.824
Tb 0.602 0.523 0.775
Tb 0.068 0.247 0.975
Tb 0.535 0.490 0.676
Tb 0.796 0.122 0.576
Tb 0.429 0.438 0.526
Tb 0.901 0.173 0.724
Tb 0.361 0.405 0.426
Tb 0.624 0.040 0.326
Tb 0.257 0.357 0.276
Tb 0.728 0.088 0.476
Tb 0.192 0.322 0.175
Tb 0.134 0.281 0.075
Tb 0.768 0.597 0.025
Tb 0.558 0.007 0.225
H 0.045 0.235 0.940
H 0.946 0.194 0.790
H 0.371 0.899 0.929
H 0.299 0.870 0.820
H 0.924 0.184 0.758
H 0.724 0.575 0.959
H 0.268 0.856 0.774
H 0.745 0.586 0.991
H 0.402 0.914 0.976
H 0.625 0.534 0.809
H 0.874 0.160 0.684
H 0.773 0.110 0.542
H 0.211 0.829 0.691
H 0.127 0.787 0.572
H 0.752 0.099 0.510
H 0.557 0.501 0.709
H 0.095 0.771 0.525
H 0.579 0.511 0.740
H 0.237 0.841 0.729
H 0.452 0.450 0.561
H 0.705 0.076 0.441
H 0.601 0.029 0.292
H 0.031 0.739 0.430
H 0.954 0.705 0.321
H 0.580 0.018 0.260
H 0.384 0.416 0.460
H 0.924 0.690 0.275
H 0.406 0.426 0.491
H 0.062 0.755 0.476
H 0.280 0.368 0.310
H 0.535 0.994 0.191
H 0.112 0.269 0.041
H 0.862 0.657 0.180
H 0.465 0.946 0.071
H 0.091 0.259 0.009
H 0.214 0.334 0.209
H 0.434 0.930 0.024
H 0.235 0.345 0.241
H 0.892 0.674 0.226
H 0.791 0.609 0.060
Cl 0.017 0.222 0.898
Cl 0.653 0.547 0.852
Cl 0.183 0.815 0.649
Cl 0.481 0.464 0.603
Cl 0.676 0.062 0.399
Cl 0.309 0.382 0.353
Cl 0.508 0.980 0.148
Cl 0.819 0.624 0.102
Tb has 10 or 11 H/Cl at 2.13–2.78 Å (uncounted ones from 2.62).
By those neighbours, the Tb polyhedra share corners, edges and faces with one another and form sheets. All the bonds between cations and anions together form sheets.

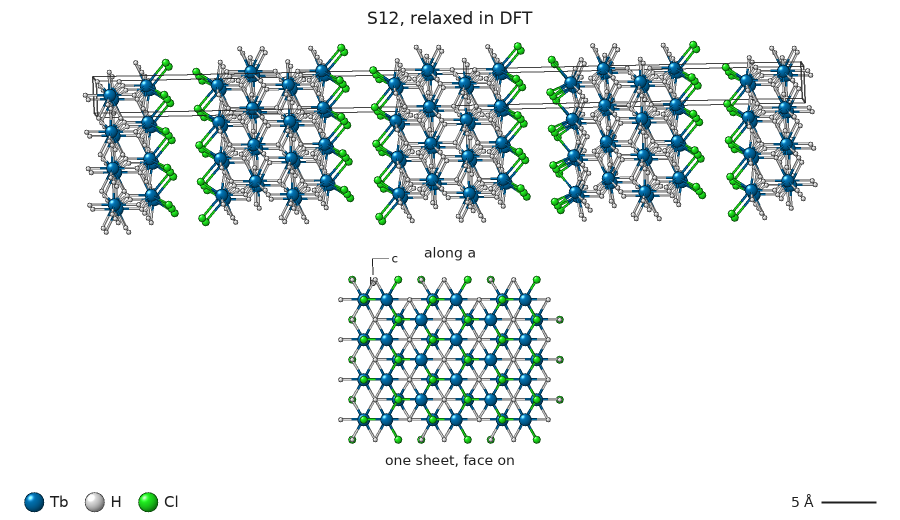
S12, relaxed in DFT, seen along a (above) and as one sheet, face on (below), with its conventional cell outlined.

Volume 12.01 Å³/atom. Energy +7.2 meV/atom above DFT's lowest, where the learned potential had +5.2 above its own lowest of these.
On the final k-mesh, 10×10×1, the largest force is 0.035 eV/Å.
It is a metal, with 0.012 states per eV and atom at the Fermi level, whose weight in the atoms' spheres is 79% Tb d and 16% H s.
The relaxation and the bands in r²SCAN+rVV10 took 13842 s on 16 CPU cores (AMD EPYC), not counting earlier runs of it.
The density of states per eV and atom, smeared by 0.1 eV, against the energy in eV from the Fermi level. An orbital's share counts only what lies in the atoms' spheres. Energies with no states are left out. Columns: total, H s, Cl p, Tb p, Tb d.
-8.0: 0.06 0.01 0.00 0.00 0.00
-7.8: 0.04 0.01 0.00 0.00 0.00
-7.6: 0.06 0.01 0.00 0.01 0.00
-7.4: 0.09 0.02 0.00 0.01 0.00
-7.2: 0.10 0.02 0.00 0.01 0.01
-7.0: 0.10 0.02 0.00 0.01 0.01
-6.8: 0.16 0.04 0.01 0.02 0.01
-6.6: 0.18 0.04 0.01 0.02 0.02
-6.4: 0.21 0.04 0.02 0.02 0.02
-6.2: 0.28 0.05 0.03 0.02 0.03
-6.0: 0.27 0.04 0.04 0.02 0.03
-5.8: 0.35 0.05 0.06 0.03 0.04
-5.6: 0.38 0.04 0.07 0.03 0.04
-5.4: 0.42 0.05 0.08 0.04 0.05
-5.2: 0.45 0.06 0.08 0.04 0.06
-5.0: 0.44 0.05 0.09 0.04 0.06
-4.8: 0.50 0.06 0.11 0.05 0.06
-4.6: 0.60 0.08 0.12 0.06 0.08
-4.4: 0.81 0.11 0.16 0.08 0.11
-4.2: 0.96 0.14 0.19 0.09 0.14
-4.0: 0.91 0.16 0.15 0.08 0.16
-3.8: 0.66 0.15 0.07 0.06 0.14
-3.6: 0.46 0.11 0.04 0.04 0.10
-3.4: 0.36 0.09 0.03 0.02 0.09
-3.2: 0.25 0.06 0.02 0.01 0.06
-3.0: 0.20 0.05 0.01 0.01 0.05
-2.8: 0.12 0.03 0.01 0.00 0.03
-2.6: 0.07 0.02 0.00 0.00 0.02
-2.4: 0.09 0.03 0.00 0.00 0.02
-2.2: 0.06 0.02 0.00 0.00 0.02
-2.0: 0.04 0.01 0.00 0.00 0.01
-1.8: 0.04 0.01 0.00 0.00 0.01
-1.6: 0.04 0.01 0.00 0.00 0.01
-1.4: 0.04 0.01 0.00 0.00 0.01
-1.2: 0.03 0.01 0.00 0.00 0.01
-1.0: 0.02 0.01 0.00 0.00 0.00
-0.8: 0.02 0.01 0.00 0.00 0.00
-0.6: 0.01 0.00 0.00 0.00 0.00
-0.4: 0.01 0.00 0.00 0.00 0.00
0.0: 0.01 0.00 0.00 0.00 0.00
0.2: 0.02 0.00 0.00 0.00 0.01
0.4: 0.03 0.00 0.00 0.00 0.02
0.6: 0.06 0.00 0.00 0.00 0.03
0.8: 0.02 0.00 0.00 0.00 0.01
1.0: 0.03 0.00 0.00 0.00 0.02
1.2: 0.09 0.00 0.00 0.00 0.05
1.4: 0.14 0.00 0.00 0.00 0.09
1.6: 0.24 0.00 0.00 0.00 0.15
1.8: 0.27 0.00 0.00 0.01 0.17
2.0: 0.27 0.00 0.00 0.01 0.18
2.2: 0.35 0.00 0.00 0.01 0.23
2.4: 0.29 0.00 0.00 0.01 0.19
2.6: 0.24 0.01 0.00 0.01 0.15
2.8: 0.28 0.01 0.00 0.01 0.18
3.0: 0.32 0.01 0.00 0.01 0.20
3.2: 0.38 0.01 0.01 0.01 0.25
3.4: 0.45 0.01 0.01 0.01 0.29
3.6: 0.49 0.01 0.01 0.02 0.30
3.8: 0.54 0.01 0.01 0.02 0.32
4.0: 0.55 0.01 0.01 0.02 0.33
4.2: 0.55 0.01 0.01 0.01 0.36
4.4: 0.56 0.01 0.01 0.01 0.38

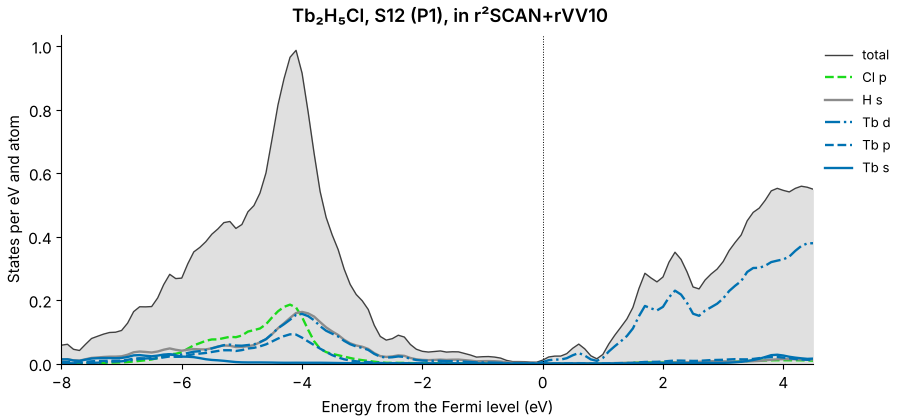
Density of states of S12, smeared by 0.1 eV. It is a metal. No bands along a path were calculated for this cell of 64 atoms.

S13, an ordered state, has 48 atoms in the cell that was calculated.
Its relaxation, from the learned potential's structure, with the volume in Å³/atom, the pressure in GPa, the largest force in eV/Å and the energy in meV/atom above the last step's:
11.885 +0.78 0.146 +0.53
12.089 -0.04 0.138 +0.30
12.027 -0.03 0.032 0.00
Relaxed:
P1; a 3.690, b 3.690, c 49.009, α 87.8, β 87.9, γ 60.0
Tb 0.837 0.848 0.233
Tb 0.150 0.161 0.297
Tb 0.883 0.877 0.099
Tb 0.238 0.232 0.033
Tb 0.721 0.724 0.564
Tb 0.366 0.367 0.631
Tb 0.106 0.115 0.431
Tb 0.795 0.805 0.364
Tb 0.282 0.276 0.899
Tb 0.927 0.920 0.965
Tb 0.324 0.320 0.765
Tb 0.678 0.677 0.698
H 0.823 0.834 0.277
H 0.498 0.507 0.252
H 0.552 0.546 0.094
H 0.898 0.892 0.054
H 0.912 0.905 0.012
H 0.482 0.492 0.303
H 0.167 0.177 0.243
H 0.810 0.820 0.318
H 0.223 0.217 0.079
H 0.572 0.566 0.032
H 0.381 0.384 0.585
H 0.706 0.708 0.610
H 0.780 0.789 0.410
H 0.121 0.131 0.385
H 0.135 0.146 0.342
H 0.032 0.034 0.632
H 0.052 0.056 0.570
H 0.693 0.693 0.652
H 0.441 0.451 0.425
H 0.462 0.472 0.364
H 0.942 0.935 0.919
H 0.267 0.260 0.944
H 0.993 0.989 0.759
H 0.338 0.336 0.720
H 0.351 0.351 0.677
H 0.593 0.586 0.966
H 0.613 0.607 0.904
H 0.253 0.247 0.986
H 0.664 0.661 0.744
H 0.012 0.011 0.697
Cl 0.516 0.526 0.196
Cl 0.205 0.199 0.135
Cl 0.399 0.404 0.528
Cl 0.761 0.770 0.467
Cl 0.960 0.955 0.862
Cl 0.646 0.642 0.801
Tb has 10 or 11 H/Cl at 2.13–2.78 Å (uncounted ones from 2.64).
By those neighbours, the Tb polyhedra share corners, edges and faces with one another and form sheets. All the bonds between cations and anions together form sheets.

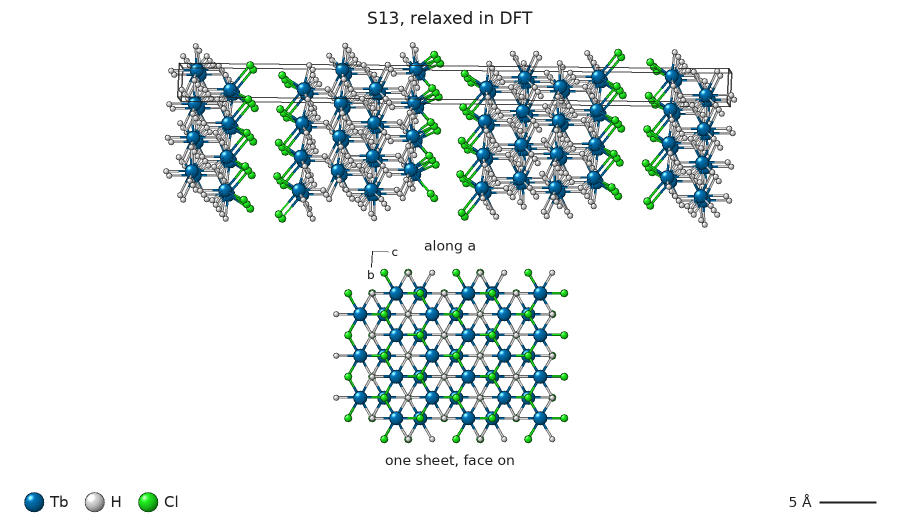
S13, relaxed in DFT, seen along a (above) and as one sheet, face on (below), with its conventional cell outlined.

Volume 12.03 Å³/atom. Energy +9.1 meV/atom above DFT's lowest, where the learned potential had +6.6 above its own lowest of these.
On the final k-mesh, 7×7×1, the largest force is 0.052 eV/Å.
The gap is 0.06 eV, and the smallest direct one 1.06 eV.
The valence top lies at k = (0.000, 0.000, 0.000) in the calculated cell's axes, and is 92% H s and 3% Tb p. Its inverse masses along x, y and z are 7.76, 7.77 and -0.01 per electron mass.
The conduction bottom lies at k = (-0.286, 0.286, 0.000) in the calculated cell's axes, and is 92% Tb d and 3% H s. Its inverse masses along x, y and z are 2.16, 1.66 and 0.00 per electron mass.
The relaxation and the bands in r²SCAN+rVV10 took 21596 s on 16 CPU cores (AMD EPYC).
The density of states per eV and atom, smeared by 0.1 eV, against the energy in eV from the valence top. An orbital's share counts only what lies in the atoms' spheres. Energies with no states are left out. Columns: total, H s, Cl p, Tb p, Tb d.
-8.0: 0.06 0.01 0.00 0.00 0.00
-7.8: 0.09 0.02 0.00 0.01 0.00
-7.6: 0.06 0.01 0.00 0.01 0.00
-7.4: 0.09 0.02 0.00 0.01 0.00
-7.2: 0.12 0.03 0.01 0.01 0.01
-7.0: 0.13 0.03 0.00 0.01 0.01
-6.8: 0.18 0.04 0.01 0.02 0.02
-6.6: 0.24 0.04 0.02 0.02 0.02
-6.4: 0.27 0.04 0.03 0.02 0.03
-6.2: 0.26 0.04 0.03 0.02 0.03
-6.0: 0.35 0.05 0.06 0.03 0.04
-5.8: 0.38 0.04 0.07 0.03 0.04
-5.6: 0.38 0.05 0.07 0.03 0.05
-5.4: 0.44 0.06 0.07 0.05 0.06
-5.2: 0.53 0.05 0.12 0.05 0.06
-5.0: 0.41 0.05 0.09 0.04 0.05
-4.8: 0.63 0.08 0.14 0.06 0.08
-4.6: 0.79 0.11 0.16 0.08 0.10
-4.4: 1.02 0.15 0.20 0.10 0.14
-4.2: 0.95 0.17 0.15 0.09 0.17
-4.0: 0.60 0.15 0.05 0.06 0.13
-3.8: 0.51 0.13 0.04 0.04 0.11
-3.6: 0.29 0.07 0.02 0.02 0.07
-3.4: 0.24 0.06 0.01 0.01 0.06
-3.2: 0.28 0.08 0.02 0.01 0.07
-3.0: 0.10 0.03 0.00 0.00 0.03
-2.8: 0.09 0.03 0.00 0.00 0.02
-2.6: 0.04 0.01 0.00 0.00 0.01
-2.4: 0.06 0.02 0.00 0.00 0.01
-2.2: 0.06 0.02 0.00 0.00 0.02
-2.0: 0.05 0.02 0.00 0.00 0.01
-1.8: 0.05 0.02 0.00 0.00 0.01
-1.6: 0.03 0.01 0.00 0.00 0.01
-1.4: 0.03 0.01 0.00 0.00 0.01
-1.2: 0.02 0.01 0.00 0.00 0.00
-0.8: 0.01 0.00 0.00 0.00 0.00
-0.6: 0.02 0.01 0.00 0.00 0.00
-0.4: 0.01 0.00 0.00 0.00 0.00
0.0: 0.04 0.00 0.00 0.00 0.02
0.2: 0.03 0.00 0.00 0.00 0.02
0.4: 0.01 0.00 0.00 0.00 0.00
0.6: 0.02 0.00 0.00 0.00 0.01
0.8: 0.06 0.00 0.00 0.00 0.03
1.0: 0.14 0.00 0.00 0.00 0.08
1.2: 0.11 0.00 0.00 0.00 0.07
1.4: 0.15 0.00 0.00 0.00 0.10
1.6: 0.22 0.00 0.00 0.01 0.15
1.8: 0.44 0.00 0.01 0.01 0.29
2.0: 0.29 0.00 0.00 0.01 0.19
2.2: 0.27 0.00 0.00 0.01 0.18
2.4: 0.22 0.01 0.00 0.01 0.14
2.6: 0.31 0.01 0.00 0.01 0.19
2.8: 0.26 0.00 0.00 0.01 0.17
3.0: 0.42 0.01 0.01 0.01 0.27
3.2: 0.45 0.01 0.01 0.01 0.28
3.4: 0.49 0.01 0.01 0.01 0.31
3.6: 0.68 0.01 0.01 0.03 0.40
3.8: 0.46 0.01 0.01 0.02 0.28
4.0: 0.47 0.01 0.01 0.01 0.30
4.2: 0.52 0.01 0.01 0.01 0.35

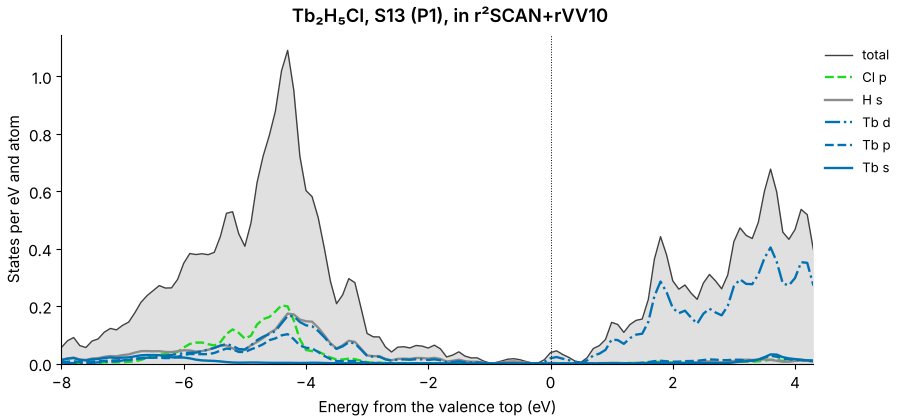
Density of states of S13, smeared by 0.1 eV. The gap on the k-mesh is 0.06 eV. The valence top has most weight on H s, and the conduction bottom on Tb d. No bands along a path were calculated for this cell of 48 atoms.

S16, an ordered state, has 64 atoms in the cell that was calculated.
Its relaxation, from the learned potential's structure, with the volume in Å³/atom, the pressure in GPa, the largest force in eV/Å and the energy in meV/atom above the last step's:
12.078 -0.22 0.030 +0.01
11.905 +0.50 0.033 +0.35
12.064 -0.06 0.005 0.00
Relaxed:
P1; a 3.690, b 3.690, c 65.523, α 88.4, β 88.4, γ 60.0
Tb 0.155 0.592 0.926
Tb 0.524 0.956 0.826
Tb 0.208 0.639 0.776
Tb 0.470 0.911 0.976
Tb 0.241 0.672 0.676
Tb 0.278 0.706 0.576
Tb 0.961 0.390 0.526
Tb 0.558 0.989 0.725
Tb 0.994 0.425 0.426
Tb 0.359 0.803 0.326
Tb 0.042 0.487 0.276
Tb 0.311 0.741 0.476
Tb 0.075 0.519 0.176
Tb 0.437 0.880 0.076
Tb 0.786 0.229 0.026
Tb 0.392 0.837 0.226
H 0.808 0.249 0.961
H 0.535 0.967 0.792
H 0.821 0.259 0.926
H 0.859 0.291 0.821
H 0.546 0.977 0.760
H 0.139 0.579 0.971
H 0.874 0.306 0.775
H 0.120 0.562 0.025
H 0.483 0.921 0.941
H 0.196 0.628 0.810
H 0.570 0.000 0.691
H 0.289 0.718 0.542
H 0.907 0.337 0.680
H 0.612 0.041 0.572
H 0.300 0.729 0.510
H 0.230 0.661 0.709
H 0.628 0.057 0.525
H 0.219 0.650 0.741
H 0.891 0.322 0.726
H 0.949 0.378 0.561
H 0.322 0.753 0.441
H 0.370 0.815 0.292
H 0.659 0.090 0.430
H 0.694 0.138 0.322
H 0.381 0.825 0.260
H 0.983 0.413 0.460
H 0.709 0.154 0.275
H 0.973 0.402 0.492
H 0.644 0.074 0.476
H 0.031 0.475 0.310
H 0.403 0.848 0.191
H 0.448 0.890 0.042
H 0.740 0.185 0.180
H 0.775 0.218 0.061
H 0.458 0.900 0.011
H 0.064 0.509 0.210
H 0.798 0.239 0.992
H 0.054 0.498 0.241
H 0.725 0.170 0.226
H 0.105 0.548 0.072
Cl 0.498 0.934 0.898
Cl 0.182 0.614 0.853
Cl 0.584 0.014 0.649
Cl 0.935 0.364 0.603
Cl 0.336 0.767 0.399
Cl 0.017 0.460 0.353
Cl 0.417 0.862 0.149
Cl 0.761 0.204 0.103
Tb has 9 to 11 H/Cl at 2.13–2.78 Å.
By those neighbours, the Tb polyhedra share corners, edges and faces with one another and form sheets. All the bonds between cations and anions together form sheets.

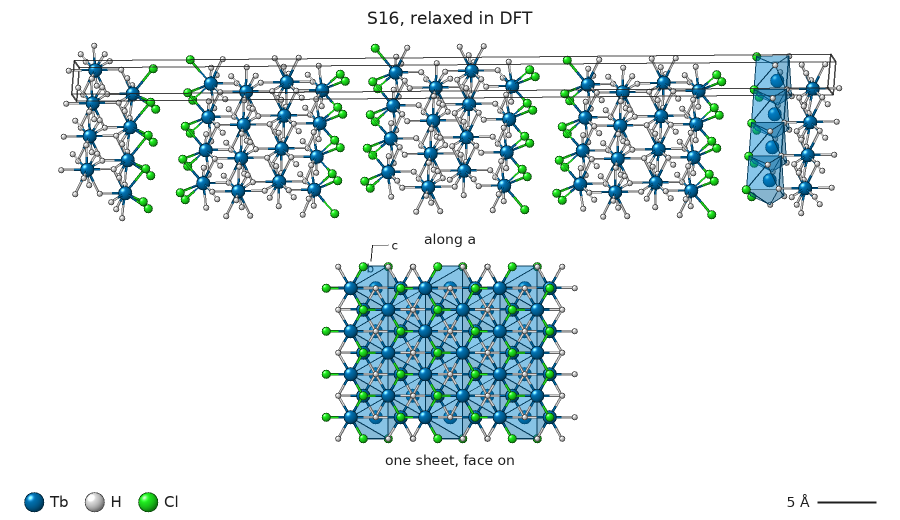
S16, relaxed in DFT, seen along a (above) and as one sheet, face on (below), with its conventional cell outlined. Polyhedra are drawn round Tb where four to nine neighbours enclose it.

Volume 12.06 Å³/atom. Energy +11.7 meV/atom above DFT's lowest, where the learned potential had +8.9 above its own lowest of these.
On the final k-mesh, 7×7×1, the largest force is 0.015 eV/Å.
The gap is 0.12 eV, and the smallest direct one 1.53 eV.
The valence top lies at k = (0.000, 0.000, 0.000) in the calculated cell's axes, and is 94% H s. Its inverse masses along x, y and z are 8.36, 8.35 and 0.00 per electron mass.
The conduction bottom lies at k = (-0.286, 0.429, 0.000) in the calculated cell's axes, and is 88% Tb d and 4% Tb p. Its inverse masses along x, y and z are 2.21, 1.72 and 0.00 per electron mass.
The relaxation and the bands in r²SCAN+rVV10 took 29056 s on 16 CPU cores (AMD EPYC), not counting earlier runs of it.
The density of states per eV and atom, smeared by 0.1 eV, against the energy in eV from the valence top. An orbital's share counts only what lies in the atoms' spheres. Energies with no states are left out. Columns: total, H s, Cl p, Tb p, Tb d.
-8.0: 0.01 0.00 0.00 0.00 0.00
-7.8: 0.04 0.01 0.00 0.00 0.00
-7.6: 0.10 0.02 0.00 0.01 0.00
-7.4: 0.06 0.01 0.00 0.01 0.00
-7.2: 0.07 0.02 0.00 0.01 0.00
-7.0: 0.13 0.03 0.01 0.01 0.01
-6.8: 0.11 0.02 0.00 0.01 0.01
-6.6: 0.17 0.04 0.01 0.02 0.02
-6.4: 0.20 0.04 0.01 0.02 0.02
-6.2: 0.30 0.05 0.03 0.02 0.03
-6.0: 0.23 0.04 0.03 0.02 0.03
-5.8: 0.33 0.05 0.05 0.03 0.04
-5.6: 0.36 0.04 0.07 0.03 0.03
-5.4: 0.40 0.04 0.08 0.03 0.05
-5.2: 0.40 0.06 0.07 0.04 0.06
-5.0: 0.48 0.05 0.10 0.05 0.06
-4.8: 0.38 0.04 0.08 0.04 0.04
-4.6: 0.54 0.07 0.10 0.05 0.07
-4.4: 0.78 0.11 0.15 0.08 0.11
-4.2: 0.96 0.14 0.19 0.10 0.13
-4.0: 1.14 0.18 0.21 0.10 0.18
-3.8: 0.67 0.15 0.07 0.06 0.14
-3.6: 0.57 0.14 0.05 0.05 0.13
-3.4: 0.33 0.08 0.03 0.02 0.08
-3.2: 0.21 0.05 0.02 0.01 0.05
-3.0: 0.27 0.07 0.02 0.01 0.07
-2.8: 0.14 0.04 0.01 0.01 0.04
-2.6: 0.15 0.04 0.01 0.00 0.04
-2.4: 0.04 0.01 0.00 0.00 0.01
-2.2: 0.06 0.02 0.00 0.00 0.02
-2.0: 0.05 0.02 0.00 0.00 0.01
-1.8: 0.06 0.02 0.00 0.00 0.01
-1.6: 0.06 0.02 0.00 0.00 0.01
-1.4: 0.03 0.01 0.00 0.00 0.01
-1.2: 0.04 0.01 0.00 0.00 0.01
-1.0: 0.01 0.00 0.00 0.00 0.00
-0.6: 0.01 0.00 0.00 0.00 0.00
-0.4: 0.02 0.01 0.00 0.00 0.00
-0.2: 0.01 0.00 0.00 0.00 0.00
0.0: 0.01 0.00 0.00 0.00 0.00
0.2: 0.05 0.00 0.00 0.00 0.03
0.4: 0.02 0.00 0.00 0.00 0.01
0.8: 0.03 0.00 0.00 0.00 0.02
1.0: 0.06 0.00 0.00 0.00 0.03
1.2: 0.11 0.00 0.00 0.00 0.06
1.4: 0.07 0.00 0.00 0.00 0.05
1.6: 0.18 0.00 0.00 0.00 0.12
1.8: 0.12 0.00 0.00 0.00 0.08
2.0: 0.43 0.00 0.01 0.01 0.28
2.2: 0.33 0.00 0.00 0.01 0.22
2.4: 0.27 0.00 0.00 0.01 0.19
2.6: 0.20 0.00 0.00 0.01 0.13
2.8: 0.31 0.01 0.00 0.01 0.19
3.0: 0.31 0.01 0.00 0.01 0.19
3.2: 0.40 0.01 0.01 0.01 0.25
3.4: 0.47 0.01 0.01 0.01 0.29
3.6: 0.47 0.01 0.01 0.01 0.30
3.8: 0.67 0.01 0.01 0.03 0.40
4.0: 0.50 0.01 0.01 0.02 0.31
4.2: 0.49 0.01 0.01 0.01 0.31
4.4: 0.52 0.01 0.01 0.01 0.36

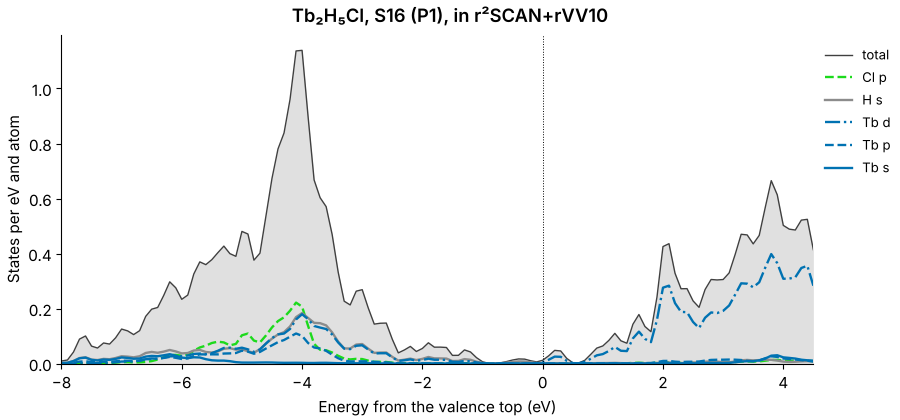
Density of states of S16, smeared by 0.1 eV. The gap on the k-mesh is 0.12 eV. The valence top has most weight on H s, and the conduction bottom on Tb d. No bands along a path were calculated for this cell of 64 atoms.

S2, an ordered state, has 48 atoms in the cell that was calculated.
Its relaxation, from the learned potential's structure, with the volume in Å³/atom, the pressure in GPa, the largest force in eV/Å and the energy in meV/atom above the last step's:
11.948 +0.59 0.146 +0.92
12.156 -0.21 0.140 +0.90
12.103 -0.22 0.081 +0.21
12.011 +0.05 0.058 +0.07
12.048 -0.09 0.029 0.00
Relaxed:
P3; a 6.384, b 6.384, c 16.385, α 90.0, β 90.0, γ 120.0
Tb 3d 0.667 0.002 0.700
Tb 3d 0.000 0.333 0.300
Tb 3d 0.668 0.003 0.100
Tb 3d 0.996 0.333 0.899
H 3d 0.984 0.332 0.762
H 3d 0.981 0.337 0.164
H 1a 0.000 0.000 0.721
H 1a 0.000 0.000 0.291
H 3d 0.019 0.326 0.036
H 3d 0.665 0.981 0.835
H 1a 0.000 0.000 0.116
H 3d 0.665 0.032 0.963
H 1a 0.000 0.000 0.917
H 3d 0.672 0.991 0.238
H 1b 0.333 0.667 0.722
H 1b 0.333 0.667 0.285
H 1b 0.333 0.667 0.108
H 1b 0.333 0.667 0.917
H 1c 0.667 0.333 0.704
H 1c 0.667 0.333 0.277
H 1c 0.667 0.333 0.076
H 1c 0.667 0.333 0.874
Cl 3d 0.007 0.333 0.592
Cl 3d 0.665 0.003 0.408
Tb has 10 or 11 H/Cl at 2.11–2.79 Å (uncounted ones from 2.58).
By those neighbours, the Tb polyhedra share corners, edges and faces with one another and form sheets. All the bonds between cations and anions together form sheets.

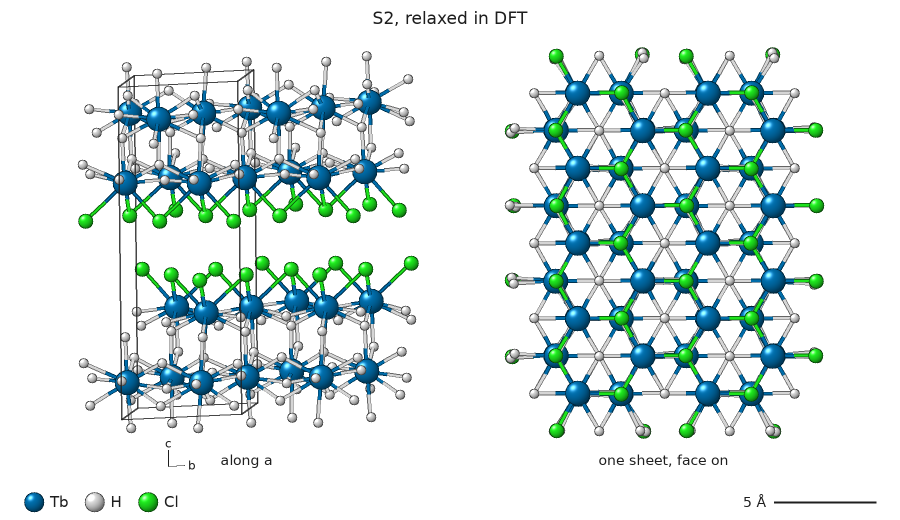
S2, relaxed in DFT, seen along a (left) and as one sheet, face on (right), with its conventional cell outlined.

S289, an ordered state, has 64 atoms in the cell that was calculated.
Its relaxation, from the learned potential's structure, with the volume in Å³/atom, the pressure in GPa, the largest force in eV/Å and the energy in meV/atom above the last step's:
11.851 +0.52 0.429 +0.56
12.055 -0.53 0.433 +0.41
11.997 -0.20 0.126 -0.56
11.981 -0.06 0.087 -0.64
11.973 +0.01 0.037 -0.69
11.973 +0.02 0.099 +0.08
12.162 -0.83 0.110 +0.46
11.989 -0.02 0.019 0.00
Relaxed:
P1; a 3.677, b 3.677, c 65.576, α 88.4, β 88.4, γ 60.0
Tb 0.679 0.679 0.067
Tb 0.319 0.322 0.143
Tb 0.628 0.631 0.217
Tb 0.362 0.362 0.017
Tb 0.595 0.598 0.317
Tb 0.225 0.226 0.417
Tb 0.542 0.542 0.467
Tb 0.278 0.282 0.267
Tb 0.827 0.826 0.616
Tb 0.469 0.469 0.689
Tb 0.786 0.785 0.739
Tb 0.183 0.183 0.542
Tb 0.754 0.753 0.838
Tb 0.395 0.395 0.916
Tb 0.712 0.712 0.966
Tb 0.437 0.436 0.788
H 0.351 0.352 0.050
H 0.012 0.013 0.066
H 0.985 0.987 0.147
H 0.290 0.293 0.232
H 0.701 0.701 0.001
H 0.960 0.964 0.221
H 0.029 0.029 0.016
H 0.340 0.341 0.082
H 0.690 0.691 0.033
H 0.648 0.651 0.157
H 0.267 0.270 0.301
H 0.214 0.215 0.450
H 0.930 0.933 0.312
H 0.891 0.892 0.421
H 0.204 0.204 0.481
H 0.607 0.610 0.282
H 0.875 0.876 0.468
H 0.617 0.620 0.251
H 0.945 0.948 0.266
H 0.553 0.555 0.432
H 0.492 0.492 0.619
H 0.458 0.457 0.722
H 0.135 0.134 0.692
H 0.448 0.447 0.754
H 0.849 0.849 0.546
H 0.120 0.119 0.738
H 0.156 0.155 0.629
H 0.513 0.512 0.555
H 0.798 0.797 0.703
H 0.425 0.425 0.823
H 0.384 0.384 0.950
H 0.088 0.088 0.834
H 0.062 0.061 0.917
H 0.374 0.374 0.982
H 0.765 0.764 0.804
H 0.045 0.045 0.967
H 0.775 0.774 0.773
H 0.734 0.733 0.900
H 0.104 0.102 0.788
H 0.723 0.723 0.932
Cl 0.304 0.307 0.190
Cl 0.662 0.664 0.115
Cl 0.253 0.256 0.343
Cl 0.568 0.569 0.389
Cl 0.169 0.169 0.588
Cl 0.526 0.526 0.514
Cl 0.812 0.811 0.661
Cl 0.411 0.411 0.865
Tb has 10 or 11 H/Cl at 2.12–3.32 Å.
By those neighbours, the Tb polyhedra share corners, edges and faces with one another and form sheets. All the bonds between cations and anions together form sheets.

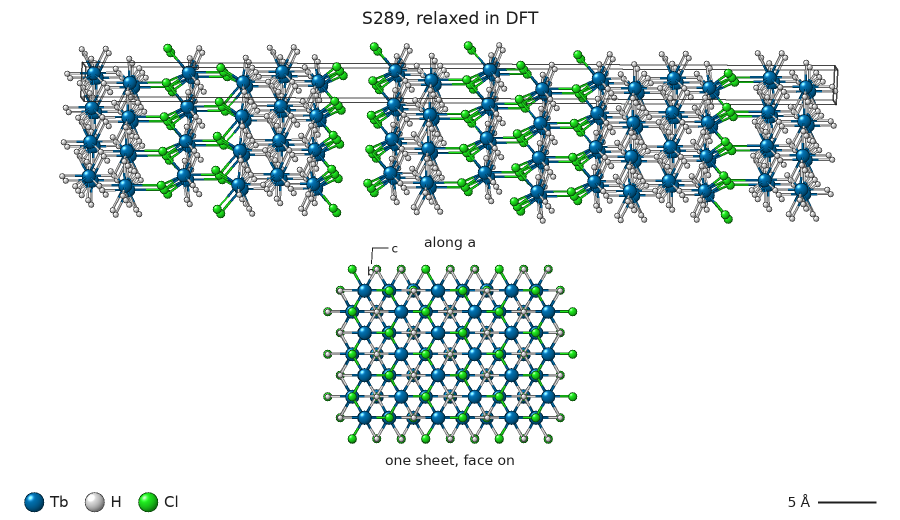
S289, relaxed in DFT, seen along a (above) and as one sheet, face on (below), with its conventional cell outlined.

Volume 11.99 Å³/atom. Energy +37.7 meV/atom above DFT's lowest, where the learned potential had +31.8 above its own lowest of these.
On the final k-mesh, 10×10×1, the largest force is 0.020 eV/Å.
It is a metal, with 0.031 states per eV and atom at the Fermi level, whose weight in the atoms' spheres is 61% Tb d and 32% H s.
The relaxation and the bands in r²SCAN+rVV10 took 42829 s on 16 CPU cores (AMD EPYC).
The density of states per eV and atom, smeared by 0.1 eV, against the energy in eV from the Fermi level. An orbital's share counts only what lies in the atoms' spheres. Energies with no states are left out. Columns: total, H s, Cl p, Tb p, Tb d.
-8.0: 0.05 0.01 0.00 0.00 0.00
-7.8: 0.04 0.01 0.00 0.00 0.00
-7.6: 0.06 0.01 0.00 0.00 0.00
-7.4: 0.13 0.02 0.01 0.01 0.01
-7.2: 0.12 0.02 0.02 0.01 0.01
-7.0: 0.16 0.02 0.02 0.01 0.01
-6.8: 0.21 0.03 0.04 0.02 0.02
-6.6: 0.22 0.03 0.04 0.02 0.02
-6.4: 0.25 0.03 0.04 0.02 0.02
-6.2: 0.23 0.03 0.04 0.02 0.02
-6.0: 0.31 0.03 0.06 0.02 0.03
-5.8: 0.31 0.03 0.07 0.02 0.03
-5.6: 0.40 0.04 0.09 0.03 0.04
-5.4: 0.48 0.05 0.11 0.04 0.05
-5.2: 0.53 0.06 0.12 0.04 0.06
-5.0: 0.43 0.05 0.08 0.04 0.05
-4.8: 0.43 0.06 0.08 0.04 0.06
-4.6: 0.52 0.08 0.09 0.05 0.07
-4.4: 0.67 0.12 0.10 0.06 0.11
-4.2: 0.52 0.10 0.07 0.05 0.10
-4.0: 0.41 0.08 0.06 0.03 0.08
-3.8: 0.38 0.07 0.06 0.03 0.06
-3.6: 0.43 0.08 0.06 0.04 0.07
-3.4: 0.33 0.07 0.03 0.04 0.06
-3.2: 0.39 0.09 0.03 0.04 0.07
-3.0: 0.38 0.10 0.02 0.04 0.09
-2.8: 0.33 0.09 0.01 0.03 0.08
-2.6: 0.19 0.05 0.01 0.02 0.05
-2.4: 0.13 0.04 0.00 0.01 0.03
-2.2: 0.12 0.03 0.00 0.01 0.03
-2.0: 0.14 0.04 0.00 0.01 0.03
-1.8: 0.19 0.05 0.00 0.01 0.04
-1.6: 0.11 0.03 0.00 0.00 0.03
-1.4: 0.07 0.02 0.00 0.00 0.02
-1.2: 0.07 0.02 0.00 0.00 0.02
-1.0: 0.04 0.01 0.00 0.00 0.01
-0.8: 0.04 0.01 0.00 0.00 0.01
-0.6: 0.03 0.01 0.00 0.00 0.00
-0.4: 0.03 0.01 0.00 0.00 0.01
-0.2: 0.03 0.01 0.00 0.00 0.01
0.0: 0.04 0.01 0.00 0.00 0.01
0.2: 0.03 0.00 0.00 0.00 0.01
0.4: 0.02 0.00 0.00 0.00 0.01
0.6: 0.01 0.00 0.00 0.00 0.01
0.8: 0.05 0.00 0.00 0.00 0.03
1.0: 0.12 0.00 0.00 0.00 0.07
1.2: 0.11 0.00 0.00 0.00 0.07
1.4: 0.10 0.00 0.00 0.00 0.06
1.6: 0.14 0.00 0.00 0.00 0.09
1.8: 0.19 0.00 0.00 0.00 0.12
2.0: 0.19 0.00 0.00 0.00 0.12
2.2: 0.24 0.00 0.00 0.01 0.14
2.4: 0.26 0.00 0.00 0.01 0.16
2.6: 0.26 0.00 0.00 0.01 0.16
2.8: 0.34 0.00 0.01 0.01 0.21
3.0: 0.46 0.01 0.01 0.01 0.29
3.2: 0.42 0.01 0.01 0.01 0.26
3.4: 0.41 0.01 0.01 0.01 0.25
3.6: 0.44 0.01 0.01 0.01 0.27
3.8: 0.52 0.01 0.01 0.01 0.34
4.0: 0.45 0.01 0.01 0.01 0.30
4.2: 0.47 0.01 0.01 0.01 0.31
4.4: 0.58 0.01 0.01 0.01 0.39
4.6: 0.59 0.01 0.01 0.02 0.40
4.8: 0.54 0.01 0.01 0.02 0.35
5.0: 0.48 0.02 0.01 0.02 0.31
5.2: 0.39 0.01 0.01 0.02 0.25

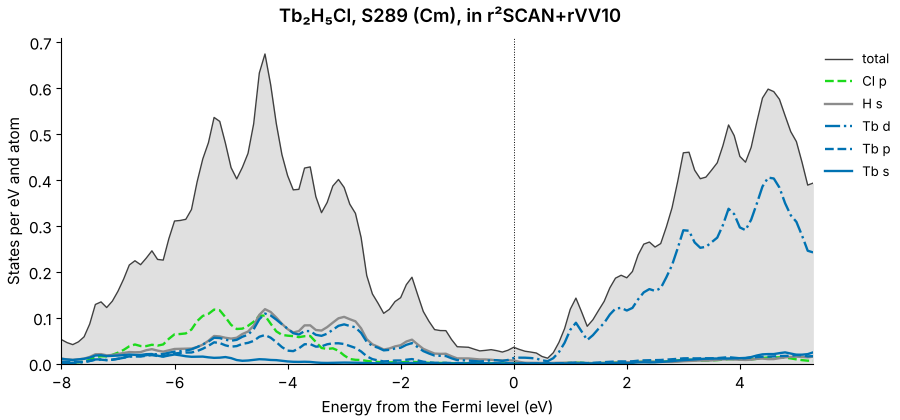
Density of states of S289, smeared by 0.1 eV. It is a metal. No bands along a path were calculated for this cell of 64 atoms.

S4, an ordered state, has 64 atoms in the cell that was calculated.
Its relaxation, from the learned potential's structure, with the volume in Å³/atom, the pressure in GPa, the largest force in eV/Å and the energy in meV/atom above the last step's:
11.935 +0.78 0.135 +0.52
12.113 +0.05 0.133 +0.27
12.071 -0.03 0.034 0.00
Relaxed:
P1; a 3.693, b 3.693, c 65.402, α 90.0, β 90.0, γ 120.0
Tb 0.077 0.123 0.925
Tb 0.744 0.454 0.825
Tb 0.077 0.120 0.775
Tb 0.744 0.457 0.975
Tb 0.078 0.121 0.675
Tb 0.094 0.137 0.575
Tb 0.427 0.805 0.525
Tb 0.744 0.453 0.724
Tb 0.425 0.802 0.425
Tb 0.409 0.789 0.325
Tb 0.741 0.454 0.275
Tb 0.093 0.137 0.474
Tb 0.739 0.452 0.175
Tb 0.744 0.458 0.075
Tb 0.078 0.124 0.025
Tb 0.406 0.786 0.225
H 0.744 0.456 0.941
H 0.744 0.454 0.791
H 0.410 0.789 0.929
H 0.411 0.787 0.821
H 0.744 0.453 0.759
H 0.077 0.123 0.959
H 0.411 0.787 0.774
H 0.078 0.123 0.991
H 0.411 0.790 0.976
H 0.077 0.120 0.809
H 0.745 0.454 0.690
H 0.094 0.138 0.541
H 0.412 0.787 0.679
H 0.760 0.470 0.571
H 0.094 0.138 0.509
H 0.078 0.120 0.708
H 0.761 0.471 0.524
H 0.077 0.120 0.740
H 0.411 0.787 0.725
H 0.427 0.804 0.559
H 0.092 0.136 0.440
H 0.408 0.788 0.291
H 0.758 0.469 0.429
H 0.076 0.122 0.321
H 0.407 0.787 0.260
H 0.426 0.803 0.458
H 0.074 0.121 0.275
H 0.427 0.804 0.490
H 0.760 0.471 0.475
H 0.742 0.455 0.310
H 0.406 0.786 0.191
H 0.744 0.458 0.041
H 0.072 0.119 0.179
H 0.411 0.791 0.071
H 0.744 0.457 0.010
H 0.739 0.453 0.209
H 0.411 0.791 0.025
H 0.740 0.453 0.241
H 0.073 0.120 0.226
H 0.078 0.124 0.060
Cl 0.744 0.456 0.898
Cl 0.078 0.121 0.852
Cl 0.745 0.454 0.647
Cl 0.427 0.804 0.602
Cl 0.091 0.135 0.398
Cl 0.743 0.456 0.352
Cl 0.405 0.786 0.148
Cl 0.078 0.125 0.102
Tb has 10 or 11 H/Cl at 2.13–2.77 Å.
By those neighbours, the Tb polyhedra share edges and faces with one another and form sheets. All the bonds between cations and anions together form sheets.

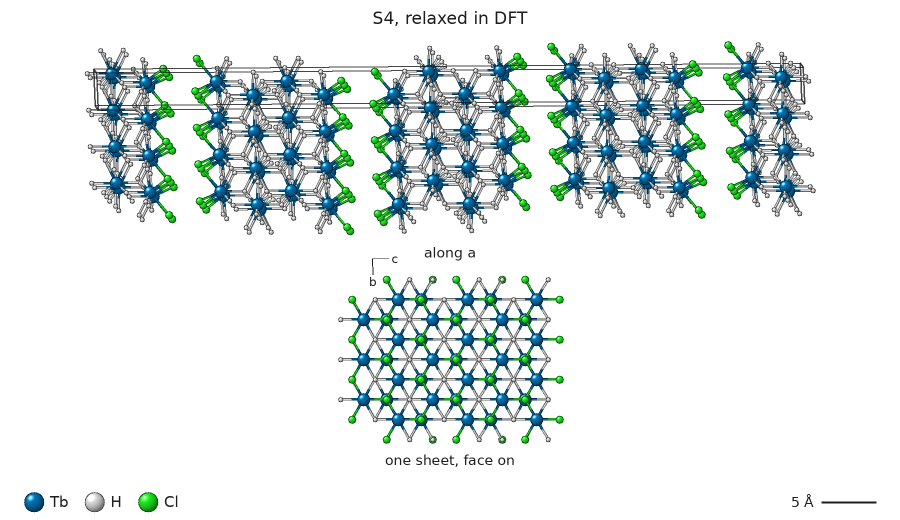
S4, relaxed in DFT, seen along a (above) and as one sheet, face on (below), with its conventional cell outlined.

S5, an ordered state, has 64 atoms in the cell that was calculated.
Its relaxation, from the learned potential's structure, with the volume in Å³/atom, the pressure in GPa, the largest force in eV/Å and the energy in meV/atom above the last step's:
11.942 +0.77 0.138 +0.53
12.119 +0.06 0.130 +0.29
12.076 -0.03 0.029 0.00
Relaxed:
Cc; a 6.397, b 3.693, c 65.469, α 90.0, β 91.9, γ 90.0
Tb 4a 0.016 0.757 0.925
Tb 4a 0.318 0.739 0.825
Tb 4a 0.968 0.738 0.775
Tb 4a 0.366 0.758 0.975
Tb 4a 0.934 0.737 0.675
Tb 4a 0.900 0.740 0.575
Tb 4a 0.050 0.241 0.525
Tb 4a 0.284 0.737 0.725
H 4a 0.354 0.757 0.941
H 4a 0.307 0.738 0.791
H 4a 0.184 0.257 0.929
H 4a 0.150 0.239 0.821
H 4a 0.296 0.737 0.759
H 4a 0.027 0.757 0.959
H 4a 0.135 0.238 0.774
H 4a 0.038 0.758 0.991
H 4a 0.200 0.258 0.976
H 4a 0.980 0.738 0.810
H 4a 0.273 0.737 0.690
H 4a 0.889 0.741 0.541
H 4a 0.102 0.237 0.679
H 4a 0.232 0.740 0.571
H 4a 0.878 0.741 0.510
H 4a 0.946 0.737 0.709
H 4a 0.217 0.741 0.525
H 4a 0.956 0.737 0.741
H 4a 0.118 0.237 0.726
H 4a 0.062 0.241 0.560
Cl 4a 0.340 0.756 0.898
Cl 4a 0.994 0.739 0.852
Cl 4a 0.258 0.737 0.648
Cl 4a 0.076 0.240 0.602
Tb has 10 or 11 H/Cl at 2.13–2.77 Å.
By those neighbours, the Tb polyhedra share edges and faces with one another and form sheets. All the bonds between cations and anions together form sheets.

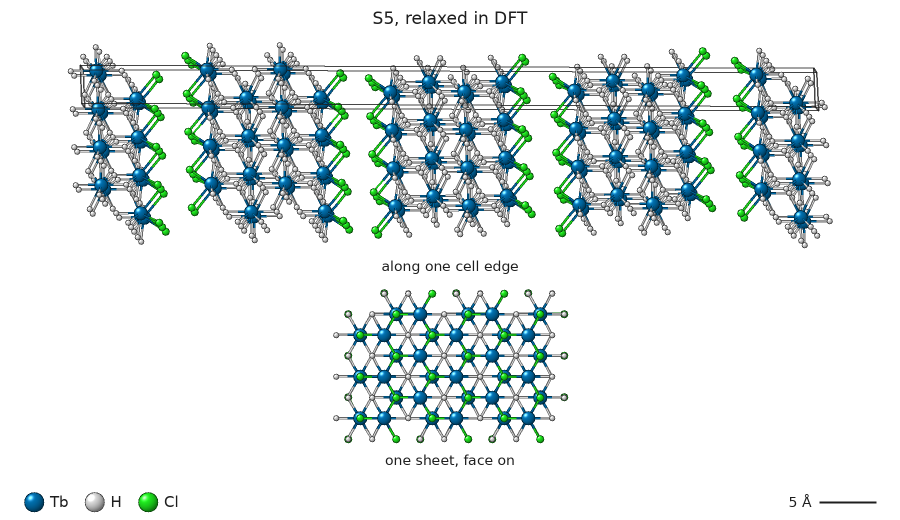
S5, relaxed in DFT, seen along one cell edge (above) and as one sheet, face on (below), with its smallest cell outlined.

S6, an ordered state, has 64 atoms in the cell that was calculated.
Its relaxation, from the learned potential's structure, with the volume in Å³/atom, the pressure in GPa, the largest force in eV/Å and the energy in meV/atom above the last step's:
11.956 +0.76 0.136 +0.52
12.132 +0.06 0.131 +0.32
12.081 -0.03 0.031 0.00
Relaxed:
P1; a 3.693, b 3.693, c 65.491, α 88.4, β 90.0, γ 60.0
Tb 0.125 0.629 0.925
Tb 0.757 0.357 0.825
Tb 0.075 0.722 0.776
Tb 0.807 0.263 0.975
Tb 0.042 0.789 0.675
Tb 0.674 0.532 0.575
Tb 0.991 0.900 0.525
Tb 0.725 0.422 0.725
Tb 0.959 0.967 0.425
Tb 0.594 0.709 0.325
Tb 0.912 0.076 0.275
Tb 0.641 0.600 0.475
Tb 0.879 0.141 0.175
Tb 0.841 0.199 0.075
Tb 0.157 0.564 0.026
Tb 0.562 0.775 0.225
H 0.796 0.285 0.941
H 0.746 0.379 0.791
H 0.459 0.959 0.930
H 0.423 0.026 0.821
H 0.736 0.399 0.760
H 0.135 0.607 0.959
H 0.408 0.056 0.775
H 0.146 0.587 0.991
H 0.474 0.930 0.976
H 0.086 0.700 0.810
H 0.053 0.766 0.709
H 0.663 0.555 0.541
H 0.377 0.120 0.679
H 0.340 0.202 0.571
H 0.653 0.577 0.510
H 0.714 0.445 0.691
H 0.324 0.233 0.525
H 0.064 0.745 0.741
H 0.392 0.088 0.726
H 0.003 0.876 0.560
H 0.630 0.624 0.440
H 0.583 0.732 0.291
H 0.294 0.298 0.429
H 0.259 0.379 0.321
H 0.573 0.753 0.259
H 0.970 0.944 0.459
H 0.245 0.410 0.274
H 0.980 0.923 0.491
H 0.308 0.266 0.476
H 0.922 0.053 0.310
H 0.551 0.798 0.190
H 0.829 0.221 0.042
H 0.214 0.472 0.179
H 0.506 0.868 0.071
H 0.819 0.241 0.010
H 0.890 0.119 0.209
H 0.490 0.898 0.025
H 0.901 0.098 0.241
H 0.229 0.442 0.226
H 0.169 0.542 0.060
Cl 0.783 0.313 0.898
Cl 0.099 0.673 0.852
Cl 0.700 0.474 0.648
Cl 0.017 0.848 0.602
Cl 0.617 0.652 0.398
Cl 0.936 0.025 0.352
Cl 0.537 0.825 0.148
Cl 0.183 0.514 0.103
Tb has 10 or 11 H/Cl at 2.13–2.77 Å.
By those neighbours, the Tb polyhedra share edges and faces with one another and form sheets. All the bonds between cations and anions together form sheets.

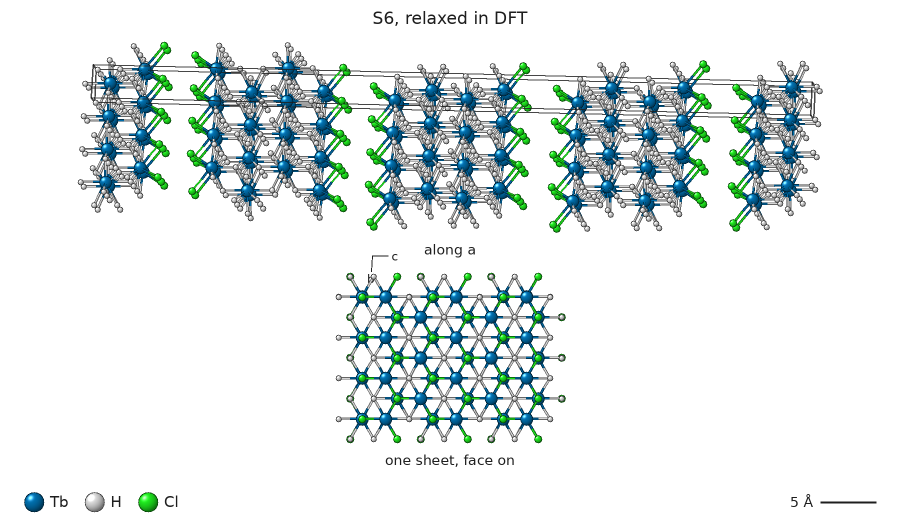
S6, relaxed in DFT, seen along a (above) and as one sheet, face on (below), with its conventional cell outlined.

